# The orderings of TaVAu2O6 on framework F2

The nominal charges in TaVAu2O6 are Ta +5, V +5, Au +1 and O -2. This lists ways in which its elements can be arranged on one framework, each relaxed, atoms and cell together. These energies come from a learned interatomic potential, not from DFT, and are for static structures at zero pressure.

Framework F2 was taken from state S3. In its cell of 40 atoms, V and Ta share sites, which gives 70 arrangements. With the shared sites taken as alike it has space group C2/m, and 4 symmetry operations map the cell on itself. Symmetry leaves 22 distinct ones, and all were relaxed.

The mean cell, in Å and degrees: a 7.821, b 7.818, c 9.256, α 85.1, β 111.8, γ 94.9
Its other atoms, in fractional coordinates:
Au 0.750 0.251 0.999
Au 0.999 0.999 0.999
Au 0.377 0.123 0.000
Au 0.623 0.877 0.000
Au 0.250 0.751 0.999
Au 0.500 0.500 0.000
Au 0.877 0.623 0.000
Au 0.123 0.378 0.999
O 0.485 0.105 0.241
O 0.319 0.705 0.229
O 0.749 0.250 0.500
O 0.001 0.001 0.501
O 0.642 0.898 0.490
O 0.357 0.100 0.513
O 0.517 0.894 0.760
O 0.274 0.137 0.760
O 0.726 0.863 0.241
O 0.110 0.995 0.230
O 0.681 0.297 0.770
O 0.888 0.003 0.769
O 0.984 0.605 0.241
O 0.820 0.205 0.228
O 0.250 0.751 0.501
O 0.501 0.499 0.500
O 0.143 0.397 0.490
O 0.857 0.602 0.510
O 0.016 0.395 0.759
O 0.775 0.637 0.759
O 0.225 0.365 0.240
O 0.611 0.496 0.230
O 0.183 0.797 0.770
O 0.387 0.503 0.769
The shared sites:
1 0.234 0.920 0.626
2 0.701 0.856 0.689
3 0.770 0.080 0.376
4 0.299 0.143 0.312
5 0.731 0.420 0.624
6 0.201 0.356 0.689
7 0.267 0.582 0.375
8 0.798 0.643 0.311

Each line gives the elements on the shared sites in that order, the space group before relaxing if it isn't P1, the number of arrangements that symmetry makes the same as this one, the relaxed volume in Å³/atom, and the energy in meV per atom above the lowest state of TaVAu2O6 that the search found. 

Ta Ta V V Ta V Ta V, ×4, 13.14, +38.8
V Ta Ta V Ta V Ta V, ×4, 13.14, +38.0
Ta Ta V V Ta Ta V V, Cm, ×2, 13.04, +77.6
V Ta Ta V Ta Ta V V, ×4, 13.10, +72.7
V Ta Ta Ta Ta V V V, ×4, 13.08, +71.6
V Ta V Ta V Ta V Ta, C2/m, ×1, 12.88, +141.8
V Ta V Ta V Ta Ta V, ×4, 12.98, +102.9
Ta Ta Ta Ta V V V V, ×2, 13.11, +70.6
V Ta Ta V Ta V V Ta, P-1, ×2, 13.09, +72.9
Ta V Ta V Ta V Ta V, C2/m, ×1, 13.23, +0.9
Ta Ta Ta V V V Ta V, ×4, 13.17, +38.2
V Ta Ta Ta V V Ta V, ×4, 13.02, +74.0
V Ta Ta Ta V Ta V V, ×4, 12.98, +102.6
Ta Ta V Ta V Ta V V, ×4, 12.99, +105.7
V Ta V V Ta V Ta Ta, ×4, 13.08, +70.0
V Ta Ta V V Ta Ta V, Cm, ×2, 13.02, +71.1
V Ta Ta V V V Ta Ta, ×4, 13.03, +74.2
Ta Ta V V V V Ta Ta, P-1, ×2, 13.07, +70.1
V Ta V V Ta Ta Ta V, ×4, 13.10, +71.5
Ta Ta Ta V Ta V V V, ×4, 13.18, +39.6
V Ta V Ta Ta Ta V V, ×4, 12.98, +104.3
V Ta V Ta Ta V Ta V, ×2, 13.07, +69.8

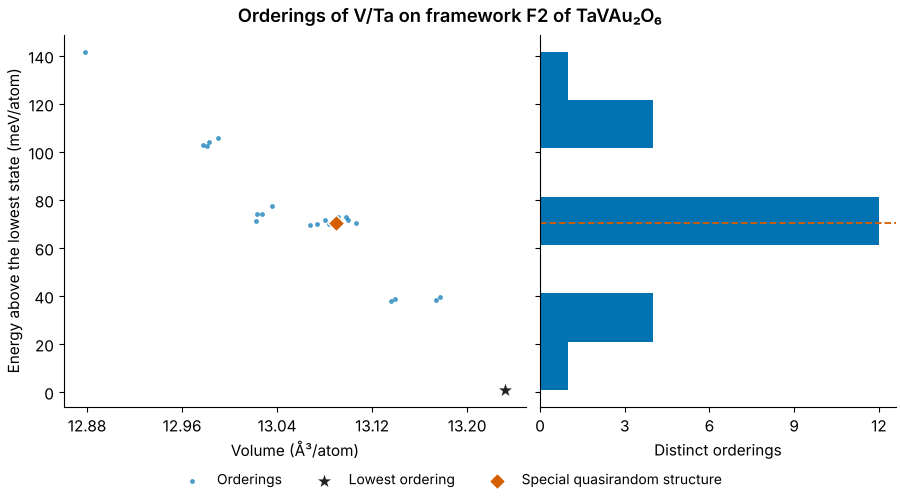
The 22 distinct orderings of V/Ta in the 40-atom cell of framework F2 lie from +0.9 to +141.8 meV/atom once relaxed. The special quasirandom structure lies at +70.2. The mean over all arrangements is +71.8.
